# The search for the structures of Cs16ScGaFeCoH28

The nominal charges in Cs16ScGaFeCoH28 are Cs +1, Sc +3, Ga +3, Fe +3, Co +3 and H -1. A search relaxed 26790 starts, in cells of up to 48 atoms, and found 2847 distinct states, numbered from the lowest. These energies come from a learned interatomic potential, not from DFT, and are for static structures at zero pressure. They are in meV per atom above the lowest state. A structure is given by its space group, its conventional cell in Å and degrees, and one atom of each site, with its Wyckoff position and fractional coordinates. Wave vectors and meshes refer to the primitive cell that was calculated, which isn't always the one printed. An atom's neighbours are those within 1.2 times the distance of its nearest, with each distance scaled by the two atoms' covalent radii, and any within the sum of those radii.

## The course of the search

Of the states, 87 lie within 5 meV/atom of the lowest, 392 within 10, 1174 within 25, 1629 within 50 and 2561 within 100. After the first search, 3 more lineages each began from starts of their own, and then all were merged. Before the merger the first search ended at +0.8 meV/atom, and the others at +1.8, +2.4 and +1.2. No start reached the lowest state directly: it came from changing or reordering another, so a lower state may well exist. Within 50 meV/atom of it, starts reached 1599 states, 1181 of them only once and 113 twice. By the Chao1 estimate about 6112 more in that range were missed.

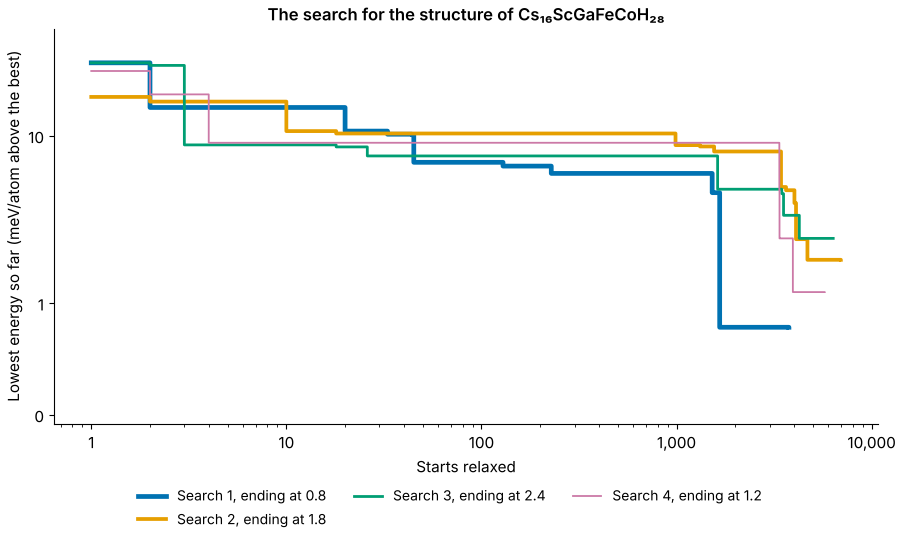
The lowest energy against the number of starts in 4 independent searches, which ended at 0.8, 1.8, 2.4 and 1.2 meV/atom above the lowest state. They were then merged, and 3,960 more starts, not shown, lowered it by 0.8 meV/atom. The energy axis is linear up to 1 meV/atom and logarithmic above.

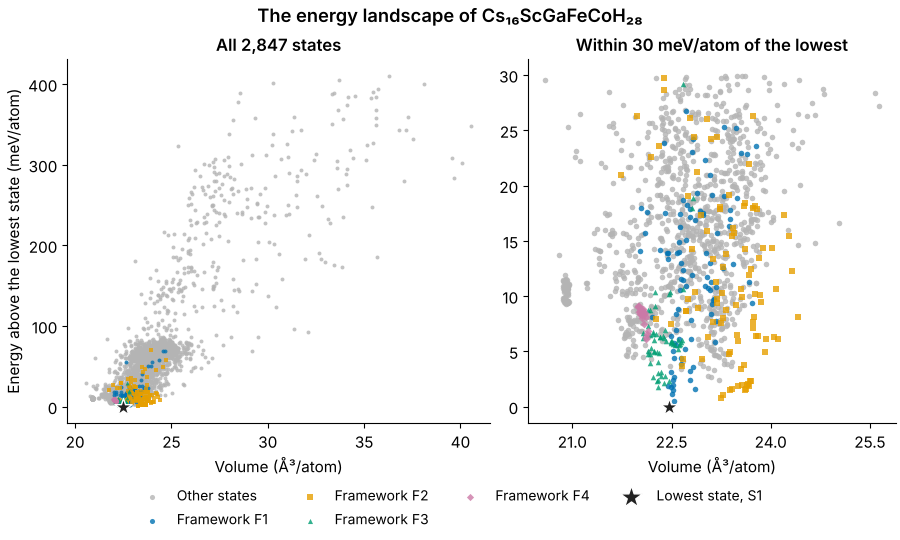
The energy and volume of the 2,847 states that the search relaxed fully, of which 1,304 lie within 30 meV/atom of the lowest. The lowest, S1, has space group P1 and 22.46 Å³/atom. Only the lower starts were followed to the end, so high states are under-counted. A framework's colour marks any state that loosely matches its geometry, in a cell of any size.

## The low-lying structures

S1, with 48 atoms in the cell that was calculated:
P1; a 10.903, b 11.158, c 11.290, α 109.3, β 117.5, γ 97.9
Cs 0.353 0.384 0.665
Cs 0.012 0.346 0.253
Cs 0.919 0.593 0.525
Cs 0.951 0.598 0.019
Cs 0.355 0.697 0.325
Cs 0.656 0.612 0.145
Cs 0.670 0.628 0.693
Cs 0.441 0.362 0.260
Cs 0.046 0.359 0.772
Cs 0.374 0.820 0.053
Cs 0.069 0.985 0.049
Cs 0.588 0.160 0.904
Cs 0.747 0.979 0.660
Cs 0.720 0.147 0.322
Cs 0.333 0.781 0.668
Cs 0.046 0.946 0.372
Sc 0.435 0.080 0.434
Ga 0.169 0.058 0.789
Fe 0.699 0.883 0.009
Co 0.665 0.299 0.676
H 0.253 0.907 0.263
H 0.825 0.813 0.033
H 0.030 0.650 0.334
H 0.533 0.952 0.377
H 0.037 0.702 0.850
H 0.334 0.520 0.468
H 0.657 0.416 0.793
H 0.334 0.522 0.046
H 0.540 0.308 0.540
H 0.261 0.148 0.391
H 0.541 0.199 0.663
H 0.780 0.405 0.684
H 0.106 0.139 0.881
H 0.792 0.287 0.813
H 0.037 0.925 0.647
H 0.674 0.181 0.564
H 0.298 0.019 0.893
H 0.656 0.676 0.438
H 0.701 0.366 0.212
H 0.412 0.100 0.254
H 0.572 0.947 0.989
H 0.229 0.152 0.733
H 0.678 0.900 0.863
H 0.033 0.354 0.513
H 0.565 0.735 0.912
H 0.830 0.030 0.110
H 0.410 0.968 0.543
H 0.717 0.878 0.158
Cs has 5 to 9 H at 2.72–3.45 Å (uncounted ones from 3.26); Sc has 8 H at 2.02–2.26 Å; Ga has 4 H at 1.59–1.60 Å; Fe has 6 H at 1.60–1.65 Å; Co has 6 H at 1.54–1.59 Å.
Volume 22.46 Å³/atom. Energy 0.0 meV/atom.
By those neighbours, the Cs polyhedra share corners, edges and faces with one another and form a three-dimensional network; no two Sc share an anion; no two Ga share an anion; no two Fe share an anion; no two Co share an anion. All the bonds between cations and anions together form a three-dimensional network.

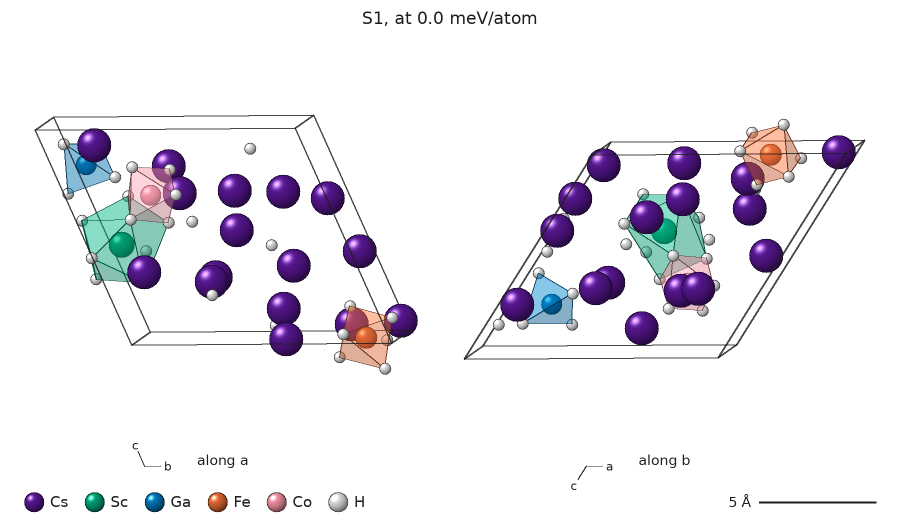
S1, at 0.0 meV/atom, seen along a (left) and along b (right), with its conventional cell outlined. Polyhedra are drawn round Sc, Ga, Fe and Co, and the bonds of Cs are left out.

S2, with 48 atoms in the cell that was calculated:
P1; a 11.041, b 11.120, c 11.312, α 109.7, β 118.5, γ 96.8
Cs 0.358 0.387 0.672
Cs 0.020 0.344 0.263
Cs 0.929 0.595 0.538
Cs 0.943 0.593 0.025
Cs 0.355 0.693 0.313
Cs 0.666 0.619 0.159
Cs 0.669 0.625 0.693
Cs 0.448 0.362 0.259
Cs 0.046 0.358 0.779
Cs 0.371 0.817 0.042
Cs 0.064 0.976 0.042
Cs 0.603 0.166 0.912
Cs 0.740 0.977 0.659
Cs 0.725 0.146 0.331
Cs 0.341 0.787 0.662
Cs 0.051 0.952 0.373
Sc 0.433 0.078 0.429
Ga 0.152 0.057 0.779
Fe 0.700 0.884 0.011
Co 0.662 0.296 0.675
H 0.253 0.906 0.259
H 0.825 0.813 0.035
H 0.032 0.655 0.344
H 0.529 0.947 0.370
H 0.035 0.685 0.859
H 0.336 0.521 0.464
H 0.657 0.414 0.793
H 0.348 0.521 0.037
H 0.537 0.306 0.538
H 0.261 0.149 0.388
H 0.540 0.197 0.662
H 0.776 0.399 0.682
H 0.999 0.027 0.631
H 0.790 0.283 0.812
H 0.165 0.919 0.788
H 0.669 0.176 0.561
H 0.153 0.156 0.921
H 0.661 0.676 0.444
H 0.712 0.368 0.222
H 0.409 0.097 0.247
H 0.574 0.950 0.991
H 0.279 0.128 0.770
H 0.678 0.900 0.864
H 0.038 0.350 0.522
H 0.568 0.736 0.912
H 0.831 0.031 0.112
H 0.414 0.965 0.538
H 0.721 0.879 0.160
Cs has 5 to 9 H at 2.74–3.44 Å (uncounted ones from 3.37); Sc has 8 H at 2.02–2.26 Å; Ga has 4 H at 1.59–1.60 Å; Fe has 6 H at 1.61–1.64 Å; Co has 6 H at 1.55–1.59 Å.
Volume 22.54 Å³/atom. Energy +0.5 meV/atom.
By those neighbours, the Cs polyhedra share corners, edges and faces with one another and form a three-dimensional network; no two Sc share an anion; no two Ga share an anion; no two Fe share an anion; no two Co share an anion. All the bonds between cations and anions together form a three-dimensional network.

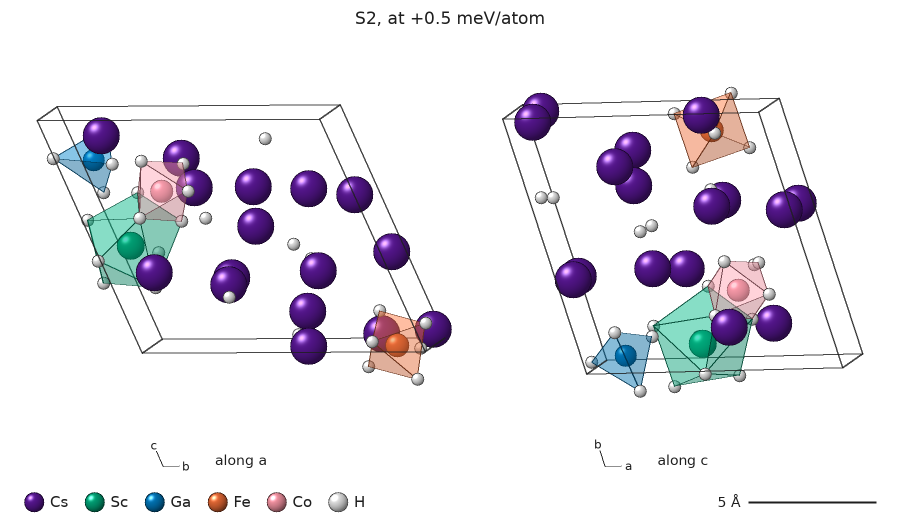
S2, at +0.5 meV/atom, seen along a (left) and along c (right), with its conventional cell outlined. Polyhedra are drawn round Sc, Ga, Fe and Co, and the bonds of Cs are left out.

S3, with 48 atoms in the cell that was calculated:
P1; a 9.863, b 11.480, c 11.806, α 62.3, β 78.0, γ 70.8
Cs 0.238 0.503 0.336
Cs 0.335 0.322 0.095
Cs 0.176 0.722 0.899
Cs 0.302 0.088 0.656
Cs 0.627 0.635 0.862
Cs 0.827 0.432 0.654
Cs 0.915 0.843 0.330
Cs 0.725 0.230 0.153
Cs 0.187 0.027 0.321
Cs 0.354 0.857 0.090
Cs 0.217 0.563 0.661
Cs 0.591 0.148 0.888
Cs 0.848 0.927 0.659
Cs 0.524 0.747 0.470
Cs 0.903 0.347 0.331
Cs 0.793 0.751 0.085
Sc 0.079 0.238 0.931
Ga 0.567 0.332 0.516
Fe 0.980 0.027 0.982
Co 0.977 0.448 0.988
H 0.049 0.866 0.060
H 0.040 0.492 0.068
H 0.534 0.980 0.198
H 0.584 0.483 0.448
H 0.236 0.854 0.618
H 0.130 0.052 0.901
H 0.400 0.570 0.087
H 0.562 0.284 0.410
H 0.573 0.913 0.849
H 0.901 0.188 0.908
H 0.905 0.411 0.906
H 0.831 0.007 0.059
H 0.879 0.077 0.384
H 0.767 0.733 0.595
H 0.017 0.293 0.089
H 0.028 0.066 0.082
H 0.422 0.326 0.606
H 0.246 0.737 0.375
H 0.122 0.314 0.743
H 0.125 0.416 0.915
H 0.276 0.158 0.986
H 0.502 0.464 0.798
H 0.703 0.235 0.600
H 0.943 0.601 0.890
H 0.932 0.984 0.889
H 0.831 0.481 0.061
H 0.889 0.585 0.364
H 0.216 0.239 0.381
Cs has 5 to 9 H at 2.80–3.49 Å (uncounted ones from 3.48); Sc has 8 H at 1.96–2.20 Å; Ga has 4 H at 1.59–1.60 Å; Fe has 6 H at 1.58–1.63 Å; Co has 6 H at 1.55–1.59 Å.
Volume 23.24 Å³/atom. Energy +0.8 meV/atom.
By those neighbours, the Cs polyhedra share corners, edges and faces with one another and form a three-dimensional network; no two Sc share an anion; no two Ga share an anion; no two Fe share an anion; no two Co share an anion. All the bonds between cations and anions together form a three-dimensional network.

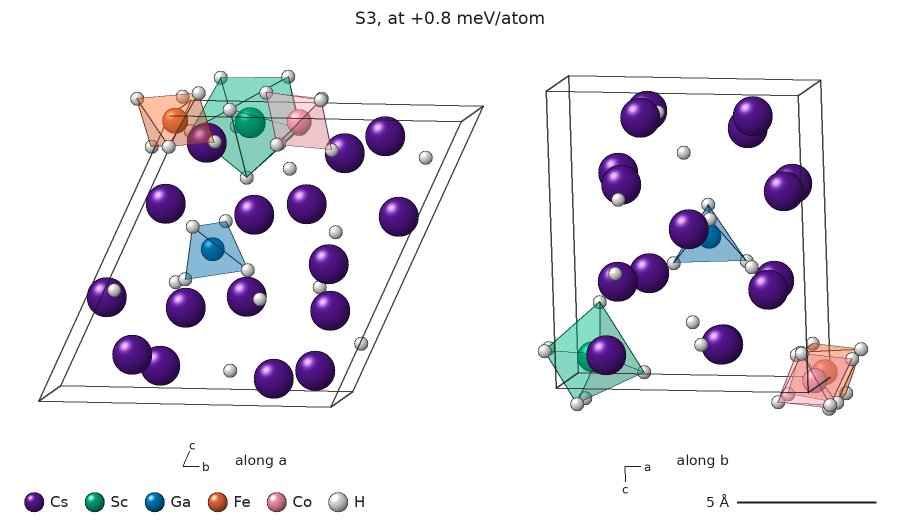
S3, at +0.8 meV/atom, seen along a (left) and along b (right), with its conventional cell outlined. Polyhedra are drawn round Sc, Ga, Fe and Co, and the bonds of Cs are left out.

S4, with 48 atoms in the cell that was calculated:
P1; a 9.857, b 11.490, c 11.818, α 62.3, β 77.8, γ 71.1
Cs 0.241 0.501 0.340
Cs 0.332 0.327 0.091
Cs 0.170 0.731 0.899
Cs 0.300 0.089 0.657
Cs 0.623 0.635 0.862
Cs 0.827 0.431 0.655
Cs 0.922 0.840 0.331
Cs 0.724 0.221 0.158
Cs 0.190 0.027 0.321
Cs 0.350 0.860 0.089
Cs 0.222 0.562 0.662
Cs 0.594 0.146 0.890
Cs 0.845 0.926 0.659
Cs 0.527 0.748 0.467
Cs 0.905 0.345 0.334
Cs 0.791 0.752 0.088
Sc 0.076 0.235 0.930
Ga 0.568 0.330 0.518
Fe 0.971 0.451 0.988
Co 0.978 0.029 0.982
H 0.045 0.875 0.060
H 0.034 0.499 0.066
H 0.535 0.983 0.197
H 0.586 0.482 0.450
H 0.242 0.853 0.618
H 0.124 0.052 0.900
H 0.392 0.577 0.085
H 0.563 0.283 0.412
H 0.571 0.913 0.850
H 0.899 0.184 0.907
H 0.902 0.404 0.906
H 0.837 0.006 0.061
H 0.882 0.074 0.386
H 0.766 0.732 0.595
H 0.015 0.290 0.089
H 0.022 0.061 0.084
H 0.423 0.324 0.608
H 0.250 0.737 0.375
H 0.122 0.314 0.742
H 0.123 0.414 0.913
H 0.272 0.159 0.986
H 0.504 0.460 0.801
H 0.703 0.234 0.602
H 0.943 0.608 0.887
H 0.932 0.992 0.887
H 0.823 0.481 0.069
H 0.891 0.584 0.364
H 0.219 0.238 0.380
Cs has 5 to 9 H at 2.80–3.54 Å (uncounted ones from 3.49); Sc has 8 H at 1.96–2.17 Å; Ga has 4 H at 1.59–1.60 Å; Fe has 6 H at 1.59–1.64 Å; Co has 6 H at 1.53–1.59 Å.
Volume 23.29 Å³/atom. Energy +1.0 meV/atom.
By those neighbours, the Cs polyhedra share corners, edges and faces with one another and form a three-dimensional network; no two Sc share an anion; no two Ga share an anion; no two Fe share an anion; no two Co share an anion. All the bonds between cations and anions together form a three-dimensional network.

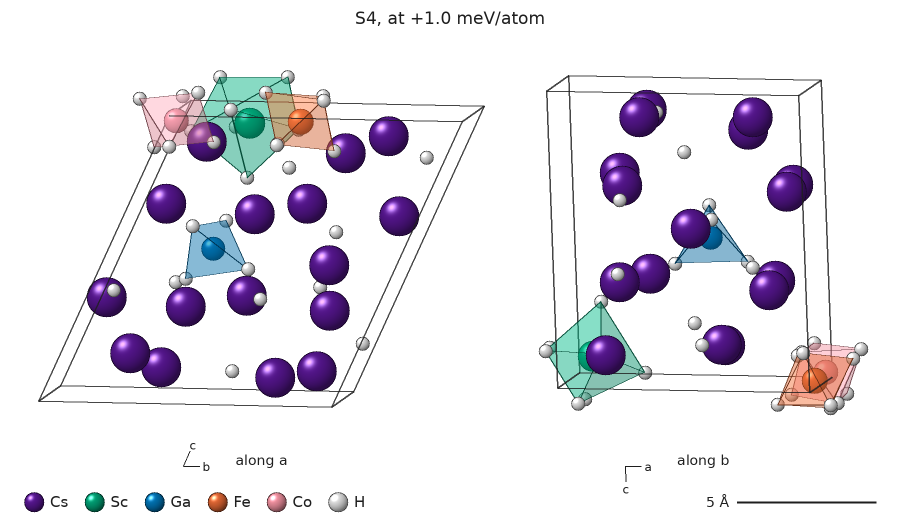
S4, at +1.0 meV/atom, seen along a (left) and along b (right), with its conventional cell outlined. Polyhedra are drawn round Sc, Ga, Fe and Co, and the bonds of Cs are left out.

S5, with 48 atoms in the cell that was calculated:
P1; a 9.699, b 10.849, c 11.281, α 67.9, β 79.5, γ 83.5
Cs 0.008 0.549 0.968
Cs 0.589 0.656 0.187
Cs 0.867 0.367 0.422
Cs 0.404 0.386 0.903
Cs 0.062 0.887 0.661
Cs 0.846 0.378 0.784
Cs 0.142 0.093 0.197
Cs 0.183 0.676 0.219
Cs 0.847 0.688 0.481
Cs 0.577 0.143 0.710
Cs 0.437 0.776 0.822
Cs 0.171 0.138 0.800
Cs 0.848 0.941 0.994
Cs 0.670 0.232 0.147
Cs 0.444 0.864 0.420
Cs 0.320 0.296 0.422
Sc 0.212 0.557 0.617
Ga 0.772 0.028 0.453
Fe 0.485 0.016 0.062
Co 0.485 0.496 0.539
H 0.373 0.390 0.630
H 0.762 0.969 0.345
H 0.897 0.144 0.694
H 0.592 0.600 0.454
H 0.167 0.740 0.473
H 0.430 0.587 0.617
H 0.153 0.410 0.784
H 0.540 0.924 0.975
H 0.736 0.917 0.593
H 0.599 0.434 0.630
H 0.590 0.133 0.971
H 0.012 0.613 0.682
H 0.373 0.092 0.965
H 0.238 0.645 0.739
H 0.945 0.183 0.017
H 0.594 0.944 0.163
H 0.173 0.386 0.188
H 0.381 0.898 0.154
H 0.926 0.076 0.431
H 0.373 0.565 0.445
H 0.884 0.655 0.220
H 0.436 0.107 0.150
H 0.553 0.407 0.459
H 0.665 0.155 0.433
H 0.136 0.814 0.934
H 0.650 0.527 0.970
H 0.095 0.469 0.531
H 0.344 0.020 0.606
Cs has 6 to 10 H at 2.77–3.56 Å (uncounted ones from 3.53); Sc has 8 H at 2.00–2.23 Å; Ga has 4 H at 1.59 Å; Fe has 6 H at 1.61–1.64 Å; Co has 6 H at 1.53–1.59 Å.
Volume 22.50 Å³/atom. Energy +1.2 meV/atom.
By those neighbours, the Cs polyhedra share corners, edges and faces with one another and form a three-dimensional network; no two Sc share an anion; no two Ga share an anion; no two Fe share an anion; no two Co share an anion. All the bonds between cations and anions together form a three-dimensional network.

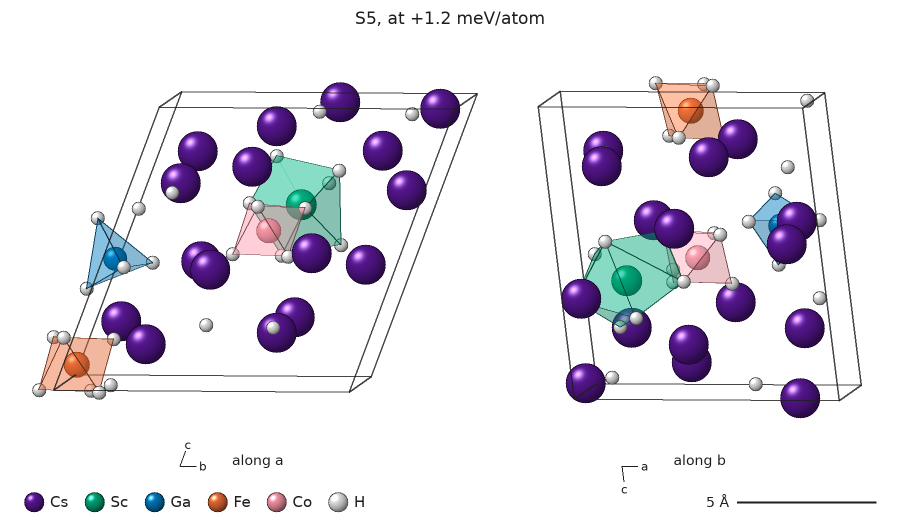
S5, at +1.2 meV/atom, seen along a (left) and along b (right), with its conventional cell outlined. Polyhedra are drawn round Sc, Ga, Fe and Co, and the bonds of Cs are left out.

S6, with 48 atoms in the cell that was calculated:
P1; a 9.694, b 10.821, c 11.287, α 67.7, β 81.1, γ 84.1
Cs 0.031 0.545 0.973
Cs 0.590 0.645 0.187
Cs 0.840 0.368 0.450
Cs 0.418 0.385 0.897
Cs 0.065 0.888 0.670
Cs 0.852 0.385 0.791
Cs 0.144 0.062 0.213
Cs 0.190 0.684 0.224
Cs 0.853 0.695 0.478
Cs 0.577 0.130 0.720
Cs 0.433 0.762 0.851
Cs 0.174 0.142 0.805
Cs 0.852 0.947 0.010
Cs 0.656 0.254 0.151
Cs 0.457 0.861 0.432
Cs 0.303 0.302 0.423
Sc 0.216 0.561 0.617
Ga 0.788 0.038 0.448
Fe 0.487 0.011 0.075
Co 0.484 0.491 0.542
H 0.370 0.389 0.630
H 0.791 0.984 0.334
H 0.894 0.141 0.712
H 0.595 0.591 0.459
H 0.172 0.748 0.474
H 0.435 0.582 0.620
H 0.161 0.414 0.784
H 0.553 0.923 0.988
H 0.757 0.920 0.584
H 0.597 0.423 0.634
H 0.595 0.126 0.980
H 0.020 0.618 0.682
H 0.370 0.093 0.982
H 0.249 0.650 0.737
H 0.323 0.469 0.133
H 0.601 0.933 0.172
H 0.950 0.206 0.034
H 0.384 0.896 0.170
H 0.937 0.097 0.434
H 0.372 0.566 0.448
H 0.893 0.633 0.228
H 0.428 0.098 0.164
H 0.541 0.401 0.463
H 0.671 0.155 0.433
H 0.134 0.825 0.941
H 0.691 0.541 0.953
H 0.093 0.476 0.532
H 0.347 0.021 0.615
Cs has 5 to 10 H at 2.76–3.61 Å (uncounted ones from 3.39); Sc has 8 H at 1.99–2.24 Å; Ga has 4 H at 1.59–1.60 Å; Fe has 6 H at 1.61–1.64 Å; Co has 6 H at 1.54–1.59 Å.
Volume 22.52 Å³/atom. Energy +1.5 meV/atom.
By those neighbours, the Cs polyhedra share corners, edges and faces with one another and form a three-dimensional network; no two Sc share an anion; no two Ga share an anion; no two Fe share an anion; no two Co share an anion. All the bonds between cations and anions together form a three-dimensional network.

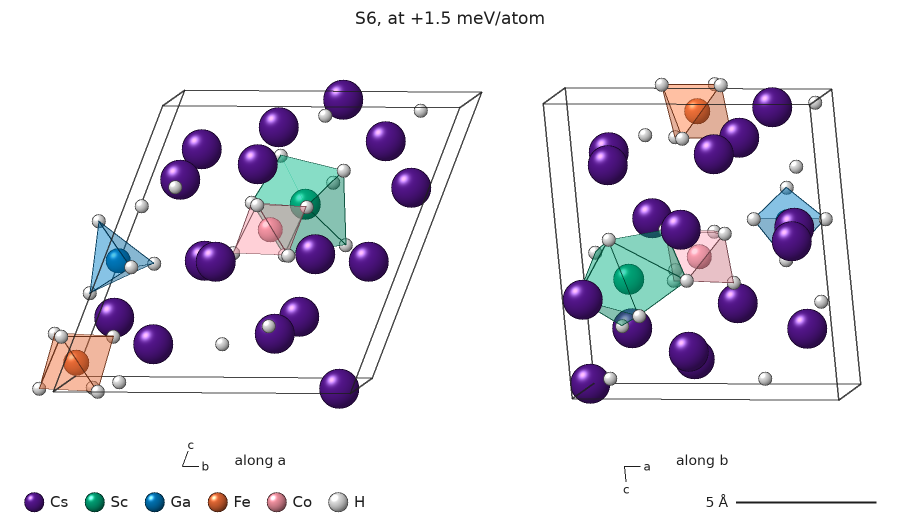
S6, at +1.5 meV/atom, seen along a (left) and along b (right), with its conventional cell outlined. Polyhedra are drawn round Sc, Ga, Fe and Co, and the bonds of Cs are left out.

S7, with 48 atoms in the cell that was calculated:
P1; a 9.801, b 11.475, c 11.836, α 61.5, β 84.4, γ 73.9
Cs 0.740 0.163 0.341
Cs 0.658 0.577 0.094
Cs 0.814 0.361 0.906
Cs 0.726 0.214 0.670
Cs 0.368 0.501 0.860
Cs 0.182 0.899 0.639
Cs 0.088 0.842 0.328
Cs 0.265 0.643 0.123
Cs 0.819 0.658 0.323
Cs 0.639 0.033 0.098
Cs 0.466 0.557 0.461
Cs 0.400 0.970 0.886
Cs 0.131 0.413 0.665
Cs 0.721 0.774 0.658
Cs 0.077 0.340 0.331
Cs 0.193 0.180 0.085
Sc 0.918 0.822 0.923
Ga 0.415 0.164 0.516
Fe 0.014 0.988 0.978
Co 0.014 0.560 0.983
H 0.944 0.066 0.058
H 0.948 0.438 0.065
H 0.474 0.786 0.196
H 0.393 0.108 0.421
H 0.760 0.505 0.622
H 0.863 0.028 0.907
H 0.586 0.325 0.088
H 0.444 0.312 0.436
H 0.438 0.246 0.828
H 0.089 0.910 0.894
H 0.090 0.678 0.900
H 0.159 0.944 0.054
H 0.143 0.550 0.385
H 0.241 0.660 0.590
H 0.970 0.619 0.082
H 0.973 0.845 0.077
H 0.549 0.062 0.611
H 0.772 0.888 0.374
H 0.880 0.925 0.734
H 0.872 0.657 0.904
H 0.719 0.849 0.972
H 0.466 0.729 0.840
H 0.276 0.171 0.598
H 0.054 0.498 0.889
H 0.052 0.130 0.882
H 0.155 0.463 0.059
H 0.065 0.085 0.351
H 0.757 0.397 0.384
Cs has 6 to 9 H at 2.77–3.56 Å (uncounted ones from 3.47); Sc has 8 H at 1.96–2.19 Å; Ga has 4 H at 1.59–1.60 Å; Fe has 6 H at 1.59–1.63 Å; Co has 6 H at 1.55–1.59 Å.
Volume 23.38 Å³/atom. Energy +1.5 meV/atom.
By those neighbours, the Cs polyhedra share corners, edges and faces with one another and form a three-dimensional network; no two Sc share an anion; no two Ga share an anion; no two Fe share an anion; no two Co share an anion. All the bonds between cations and anions together form a three-dimensional network.

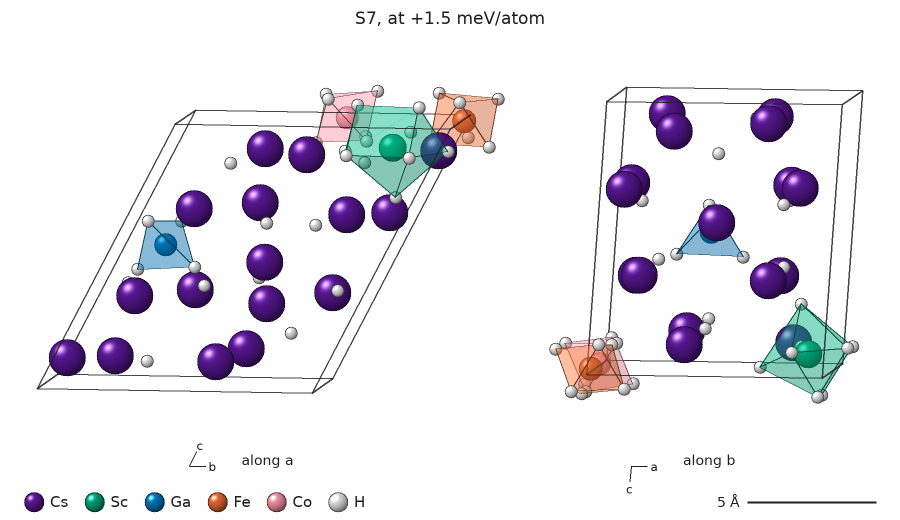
S7, at +1.5 meV/atom, seen along a (left) and along b (right), with its conventional cell outlined. Polyhedra are drawn round Sc, Ga, Fe and Co, and the bonds of Cs are left out.

S8, with 48 atoms in the cell that was calculated:
P1; a 9.866, b 11.481, c 11.919, α 61.3, β 80.2, γ 73.3
Cs 0.260 0.505 0.332
Cs 0.350 0.332 0.088
Cs 0.186 0.739 0.901
Cs 0.286 0.112 0.674
Cs 0.638 0.641 0.862
Cs 0.825 0.464 0.644
Cs 0.922 0.836 0.327
Cs 0.742 0.241 0.127
Cs 0.186 0.024 0.320
Cs 0.368 0.873 0.094
Cs 0.532 0.966 0.457
Cs 0.611 0.151 0.879
Cs 0.865 0.928 0.665
Cs 0.280 0.569 0.658
Cs 0.941 0.335 0.328
Cs 0.812 0.746 0.081
Sc 0.088 0.257 0.922
Ga 0.597 0.283 0.515
Fe 0.991 0.039 0.979
Co 0.993 0.460 0.983
H 0.062 0.880 0.058
H 0.060 0.501 0.063
H 0.538 0.020 0.187
H 0.605 0.368 0.363
H 0.249 0.875 0.619
H 0.141 0.068 0.906
H 0.412 0.592 0.082
H 0.580 0.133 0.560
H 0.578 0.913 0.857
H 0.916 0.200 0.896
H 0.916 0.424 0.902
H 0.846 0.010 0.054
H 0.869 0.073 0.384
H 0.769 0.751 0.591
H 0.039 0.303 0.082
H 0.035 0.083 0.077
H 0.462 0.356 0.574
H 0.240 0.741 0.373
H 0.125 0.341 0.734
H 0.133 0.441 0.903
H 0.288 0.184 0.965
H 0.536 0.439 0.835
H 0.738 0.266 0.576
H 0.951 0.615 0.889
H 0.951 0.993 0.885
H 0.853 0.483 0.060
H 0.927 0.571 0.356
H 0.264 0.220 0.383
Cs has 5 to 8 H at 2.77–3.44 Å (uncounted ones from 3.35); Sc has 8 H at 1.96–2.18 Å; Ga has 4 H at 1.59–1.60 Å; Fe has 6 H at 1.59–1.63 Å; Co has 6 H at 1.55–1.59 Å.
Volume 23.61 Å³/atom. Energy +1.5 meV/atom.
By those neighbours, the Cs polyhedra share corners, edges and faces with one another and form a three-dimensional network; no two Sc share an anion; no two Ga share an anion; no two Fe share an anion; no two Co share an anion. All the bonds between cations and anions together form a three-dimensional network.

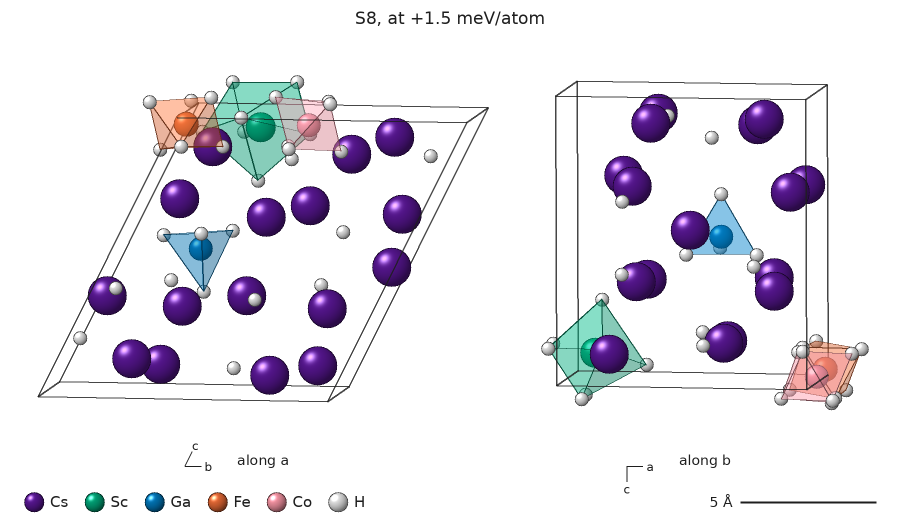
S8, at +1.5 meV/atom, seen along a (left) and along b (right), with its conventional cell outlined. Polyhedra are drawn round Sc, Ga, Fe and Co, and the bonds of Cs are left out.

S9, with 48 atoms in the cell that was calculated:
P1; a 9.823, b 11.473, c 11.822, α 61.5, β 84.6, γ 73.9
Cs 0.743 0.159 0.339
Cs 0.661 0.574 0.088
Cs 0.824 0.349 0.902
Cs 0.728 0.208 0.667
Cs 0.376 0.495 0.858
Cs 0.187 0.895 0.637
Cs 0.088 0.838 0.326
Cs 0.268 0.641 0.123
Cs 0.822 0.654 0.320
Cs 0.646 0.029 0.092
Cs 0.472 0.556 0.459
Cs 0.399 0.966 0.884
Cs 0.138 0.408 0.663
Cs 0.721 0.769 0.655
Cs 0.077 0.334 0.331
Cs 0.199 0.170 0.086
Sc 0.923 0.822 0.919
Ga 0.417 0.162 0.514
Fe 0.021 0.552 0.982
Co 0.018 0.981 0.976
H 0.951 0.053 0.057
H 0.951 0.427 0.063
H 0.477 0.784 0.191
H 0.394 0.114 0.413
H 0.761 0.500 0.619
H 0.873 0.025 0.902
H 0.596 0.319 0.083
H 0.450 0.308 0.440
H 0.442 0.241 0.825
H 0.095 0.908 0.893
H 0.097 0.676 0.900
H 0.157 0.939 0.051
H 0.144 0.545 0.383
H 0.245 0.657 0.589
H 0.971 0.622 0.077
H 0.978 0.844 0.077
H 0.550 0.055 0.609
H 0.772 0.884 0.371
H 0.886 0.920 0.730
H 0.876 0.654 0.899
H 0.724 0.847 0.966
H 0.468 0.726 0.837
H 0.278 0.168 0.595
H 0.064 0.481 0.892
H 0.057 0.117 0.879
H 0.167 0.453 0.061
H 0.067 0.080 0.350
H 0.758 0.394 0.380
Cs has 5 to 9 H at 2.77–3.42 Å (uncounted ones from 3.46); Sc has 8 H at 1.96–2.21 Å; Ga has 4 H at 1.59–1.60 Å; Fe has 6 H at 1.59–1.64 Å; Co has 6 H at 1.53–1.59 Å.
Volume 23.41 Å³/atom. Energy +1.6 meV/atom.
By those neighbours, the Cs polyhedra share corners, edges and faces with one another and form a three-dimensional network; no two Sc share an anion; no two Ga share an anion; no two Fe share an anion; no two Co share an anion. All the bonds between cations and anions together form a three-dimensional network.

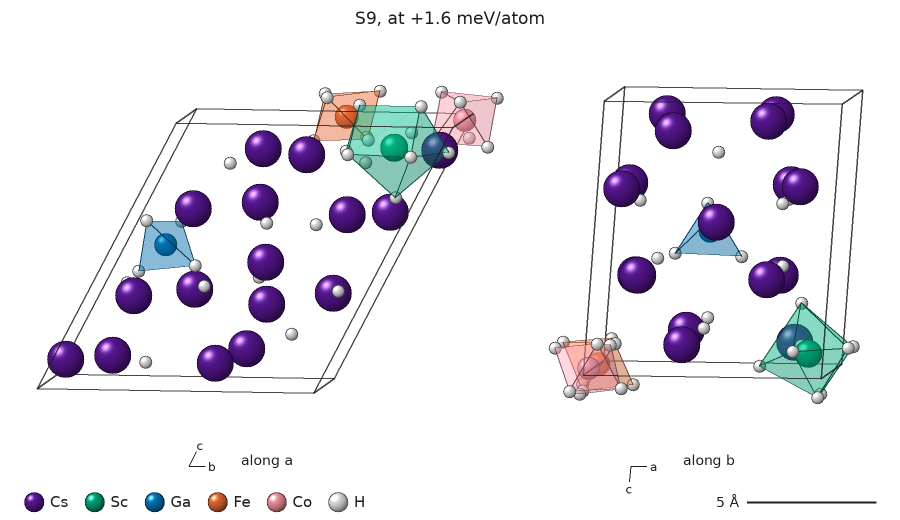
S9, at +1.6 meV/atom, seen along a (left) and along b (right), with its conventional cell outlined. Polyhedra are drawn round Sc, Ga, Fe and Co, and the bonds of Cs are left out.

S10, with 48 atoms in the cell that was calculated:
P1; a 10.883, b 11.145, c 11.341, α 107.3, β 117.4, γ 98.6
Cs 0.363 0.373 0.664
Cs 0.044 0.362 0.266
Cs 0.925 0.581 0.533
Cs 0.961 0.582 0.022
Cs 0.360 0.704 0.344
Cs 0.700 0.634 0.174
Cs 0.686 0.634 0.707
Cs 0.449 0.370 0.285
Cs 0.055 0.353 0.784
Cs 0.395 0.842 0.074
Cs 0.077 0.988 0.055
Cs 0.607 0.166 0.912
Cs 0.750 0.978 0.661
Cs 0.736 0.158 0.326
Cs 0.345 0.788 0.686
Cs 0.062 0.954 0.380
Sc 0.446 0.084 0.437
Ga 0.176 0.045 0.784
Fe 0.711 0.888 0.020
Co 0.674 0.296 0.671
H 0.267 0.915 0.271
H 0.830 0.808 0.044
H 0.034 0.658 0.343
H 0.543 0.956 0.384
H 0.068 0.697 0.863
H 0.358 0.540 0.505
H 0.668 0.408 0.788
H 0.187 0.438 0.099
H 0.547 0.309 0.539
H 0.273 0.156 0.388
H 0.553 0.195 0.662
H 0.789 0.404 0.678
H 0.086 0.107 0.849
H 0.798 0.280 0.803
H 0.069 0.907 0.644
H 0.684 0.182 0.561
H 0.309 0.022 0.904
H 0.663 0.678 0.438
H 0.703 0.374 0.206
H 0.427 0.104 0.259
H 0.590 0.959 0.002
H 0.238 0.148 0.735
H 0.682 0.892 0.866
H 0.048 0.352 0.523
H 0.583 0.738 0.925
H 0.835 0.037 0.116
H 0.412 0.973 0.547
H 0.737 0.893 0.173
Cs has 5 to 9 H at 2.74–3.48 Å (uncounted ones from 3.35); Sc has 8 H at 2.02–2.25 Å; Ga has 4 H at 1.59–1.60 Å; Fe has 6 H at 1.60–1.65 Å; Co has 6 H at 1.54–1.57 Å.
Volume 22.85 Å³/atom. Energy +1.6 meV/atom.
By those neighbours, the Cs polyhedra share corners, edges and faces with one another and form a three-dimensional network; no two Sc share an anion; no two Ga share an anion; no two Fe share an anion; no two Co share an anion. All the bonds between cations and anions together form a three-dimensional network.

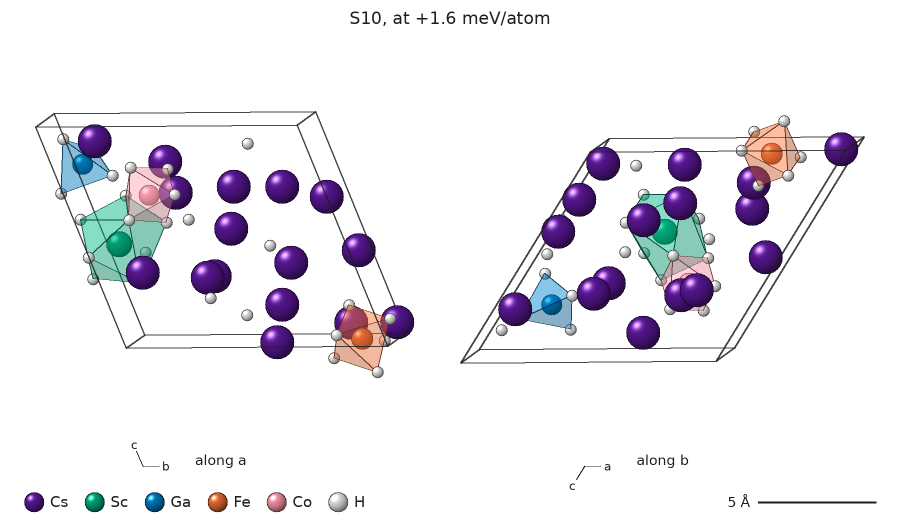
S10, at +1.6 meV/atom, seen along a (left) and along b (right), with its conventional cell outlined. Polyhedra are drawn round Sc, Ga, Fe and Co, and the bonds of Cs are left out.

S11, with 48 atoms in the cell that was calculated:
P1; a 9.885, b 11.476, c 11.896, α 61.3, β 80.2, γ 73.4
Cs 0.260 0.501 0.336
Cs 0.352 0.329 0.091
Cs 0.182 0.742 0.905
Cs 0.287 0.109 0.679
Cs 0.634 0.638 0.867
Cs 0.825 0.460 0.649
Cs 0.925 0.832 0.332
Cs 0.743 0.232 0.134
Cs 0.187 0.019 0.325
Cs 0.366 0.871 0.097
Cs 0.533 0.961 0.462
Cs 0.616 0.146 0.884
Cs 0.864 0.923 0.671
Cs 0.285 0.564 0.662
Cs 0.943 0.330 0.335
Cs 0.810 0.745 0.088
Sc 0.088 0.251 0.926
Ga 0.597 0.279 0.518
Fe 0.991 0.458 0.990
Co 0.992 0.037 0.983
H 0.059 0.884 0.064
H 0.062 0.503 0.069
H 0.540 0.016 0.190
H 0.607 0.362 0.366
H 0.253 0.870 0.624
H 0.136 0.065 0.909
H 0.407 0.591 0.084
H 0.581 0.128 0.565
H 0.579 0.909 0.862
H 0.916 0.193 0.901
H 0.914 0.415 0.909
H 0.853 0.008 0.058
H 0.872 0.068 0.390
H 0.768 0.747 0.596
H 0.043 0.294 0.084
H 0.034 0.073 0.084
H 0.462 0.352 0.576
H 0.243 0.737 0.377
H 0.124 0.339 0.738
H 0.134 0.437 0.906
H 0.288 0.180 0.966
H 0.539 0.433 0.839
H 0.737 0.264 0.579
H 0.947 0.618 0.899
H 0.952 0.998 0.887
H 0.846 0.481 0.068
H 0.927 0.568 0.361
H 0.265 0.216 0.387
Cs has 5 to 8 H at 2.77–3.41 Å (uncounted ones from 3.33); Sc has 8 H at 1.96–2.21 Å; Ga has 4 H at 1.59–1.60 Å; Fe has 6 H at 1.59–1.64 Å; Co has 6 H at 1.53–1.59 Å.
Volume 23.62 Å³/atom. Energy +1.6 meV/atom.
By those neighbours, the Cs polyhedra share corners, edges and faces with one another and form a three-dimensional network; no two Sc share an anion; no two Ga share an anion; no two Fe share an anion; no two Co share an anion. All the bonds between cations and anions together form a three-dimensional network.

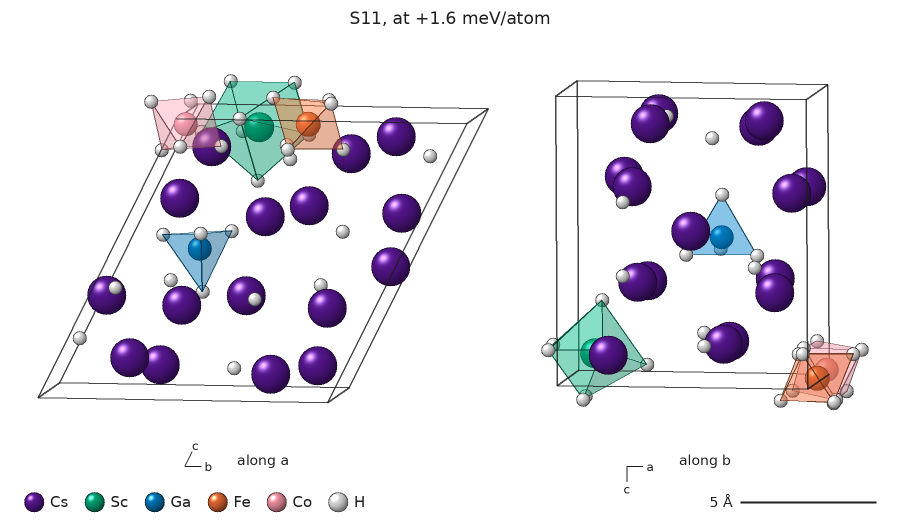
S11, at +1.6 meV/atom, seen along a (left) and along b (right), with its conventional cell outlined. Polyhedra are drawn round Sc, Ga, Fe and Co, and the bonds of Cs are left out.

S12, with 48 atoms in the cell that was calculated:
P1; a 9.707, b 10.813, c 11.266, α 67.9, β 80.7, γ 84.0
Cs 0.030 0.549 0.972
Cs 0.591 0.650 0.185
Cs 0.841 0.373 0.448
Cs 0.418 0.389 0.895
Cs 0.065 0.892 0.670
Cs 0.852 0.388 0.790
Cs 0.148 0.060 0.207
Cs 0.189 0.686 0.223
Cs 0.852 0.697 0.480
Cs 0.578 0.133 0.717
Cs 0.428 0.768 0.856
Cs 0.173 0.148 0.800
Cs 0.850 0.954 0.013
Cs 0.655 0.260 0.150
Cs 0.457 0.864 0.432
Cs 0.304 0.305 0.420
Sc 0.216 0.565 0.616
Ga 0.796 0.043 0.443
Fe 0.490 0.017 0.071
Co 0.484 0.494 0.540
H 0.369 0.392 0.628
H 0.800 0.987 0.329
H 0.894 0.145 0.711
H 0.596 0.594 0.456
H 0.172 0.752 0.472
H 0.435 0.585 0.618
H 0.161 0.418 0.783
H 0.551 0.925 0.986
H 0.764 0.925 0.579
H 0.597 0.426 0.632
H 0.593 0.137 0.980
H 0.021 0.621 0.681
H 0.376 0.087 0.971
H 0.250 0.654 0.735
H 0.324 0.475 0.130
H 0.597 0.949 0.175
H 0.953 0.213 0.033
H 0.394 0.893 0.161
H 0.944 0.102 0.429
H 0.372 0.569 0.446
H 0.893 0.639 0.228
H 0.434 0.108 0.157
H 0.542 0.404 0.460
H 0.678 0.159 0.429
H 0.128 0.831 0.942
H 0.690 0.547 0.950
H 0.094 0.479 0.530
H 0.347 0.025 0.613
Cs has 5 to 10 H at 2.81–3.57 Å (uncounted ones from 3.38); Sc has 8 H at 1.99–2.24 Å; Ga has 4 H at 1.59–1.60 Å; Fe has 6 H at 1.61–1.64 Å; Co has 6 H at 1.54–1.59 Å.
Volume 22.50 Å³/atom. Energy +1.8 meV/atom.
By those neighbours, the Cs polyhedra share corners, edges and faces with one another and form a three-dimensional network; no two Sc share an anion; no two Ga share an anion; no two Fe share an anion; no two Co share an anion. All the bonds between cations and anions together form a three-dimensional network.

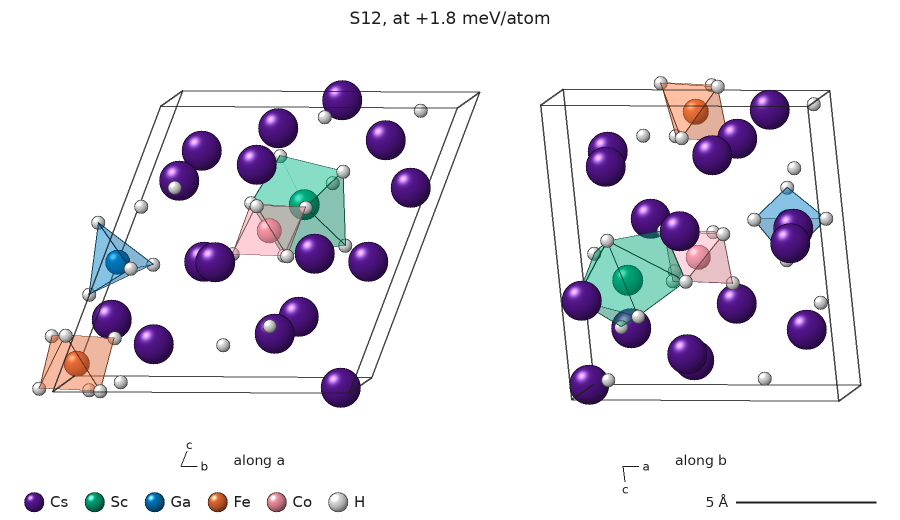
S12, at +1.8 meV/atom, seen along a (left) and along b (right), with its conventional cell outlined. Polyhedra are drawn round Sc, Ga, Fe and Co, and the bonds of Cs are left out.

S13, with 48 atoms in the cell that was calculated:
P1; a 10.345, b 10.370, c 11.735, α 64.1, β 81.0, γ 70.9
Cs 0.162 0.743 0.888
Cs 0.826 0.520 0.858
Cs 0.328 0.596 0.638
Cs 0.142 0.248 0.659
Cs 0.521 0.327 0.450
Cs 0.970 0.813 0.346
Cs 0.202 0.444 0.233
Cs 0.240 0.235 0.984
Cs 0.658 0.230 0.871
Cs 0.455 0.910 0.859
Cs 0.895 0.053 0.621
Cs 0.603 0.830 0.583
Cs 0.339 0.794 0.206
Cs 0.560 0.105 0.221
Cs 0.894 0.249 0.204
Cs 0.795 0.771 0.062
Sc 0.245 0.021 0.445
Ga 0.760 0.522 0.492
Fe 0.511 0.505 0.031
Co 0.011 0.019 0.007
H 0.817 0.390 0.447
H 0.868 0.522 0.576
H 0.975 0.195 0.932
H 0.050 0.842 0.085
H 0.867 0.034 0.079
H 0.721 0.681 0.375
H 0.604 0.600 0.040
H 0.407 0.263 0.724
H 0.117 0.899 0.483
H 0.947 0.010 0.896
H 0.491 0.427 0.182
H 0.751 0.845 0.781
H 0.020 0.502 0.025
H 0.229 0.542 0.440
H 0.243 0.120 0.258
H 0.267 0.929 0.635
H 0.646 0.368 0.036
H 0.384 0.636 0.044
H 0.523 0.588 0.873
H 0.090 0.195 0.443
H 0.073 0.028 0.115
H 0.399 0.854 0.428
H 0.376 0.126 0.448
H 0.418 0.407 0.024
H 0.156 0.004 0.939
H 0.627 0.500 0.580
H 0.519 0.993 0.045
H 0.746 0.052 0.425
Cs has 6 to 9 H at 2.78–3.53 Å (uncounted ones from 3.48); Sc has 6 H at 1.97–2.03 Å; Ga has 4 H at 1.58–1.60 Å; Fe has 6 H at 1.60–1.68 Å; Co has 6 H at 1.56–1.60 Å.
Volume 22.29 Å³/atom. Energy +1.8 meV/atom.
By those neighbours, the Cs polyhedra share corners, edges and faces with one another and form a three-dimensional network; no two Sc share an anion; no two Ga share an anion; no two Fe share an anion; no two Co share an anion. All the bonds between cations and anions together form a three-dimensional network.

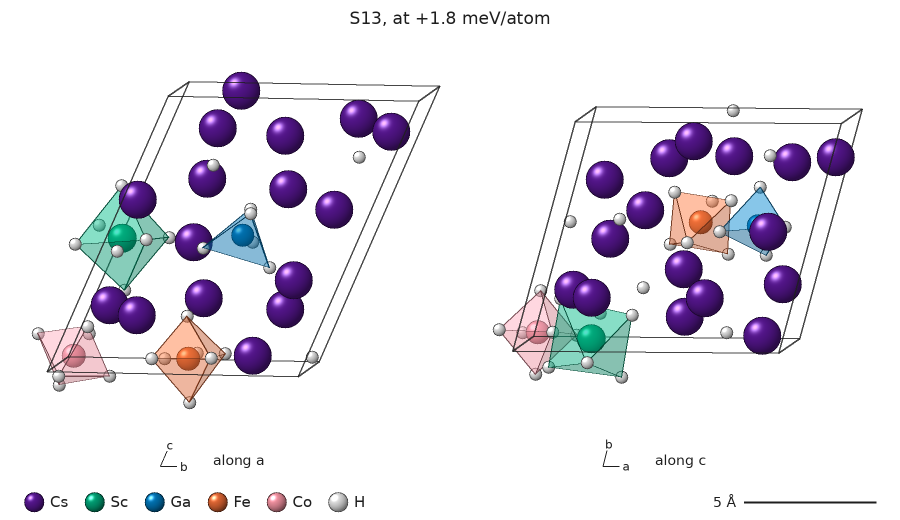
S13, at +1.8 meV/atom, seen along a (left) and along c (right), with its conventional cell outlined. Polyhedra are drawn round Sc, Ga, Fe and Co, and the bonds of Cs are left out.

S29, with 48 atoms in the cell that was calculated:
P1; a 8.237, b 12.252, c 13.043, α 114.4, β 97.0, γ 105.5
Cs 0.046 0.165 0.309
Cs 0.883 0.005 0.975
Cs 0.066 0.742 0.174
Cs 0.333 0.864 0.965
Cs 0.588 0.703 0.313
Cs 0.396 0.543 0.983
Cs 0.618 0.251 0.167
Cs 0.840 0.347 0.935
Cs 0.780 0.648 0.857
Cs 0.587 0.482 0.510
Cs 0.537 0.911 0.654
Cs 0.533 0.068 0.369
Cs 0.266 0.118 0.847
Cs 0.065 0.971 0.507
Cs 0.040 0.440 0.659
Cs 0.044 0.596 0.416
Sc 0.430 0.299 0.678
Ga 0.205 0.390 0.172
Fe 0.927 0.800 0.671
Co 0.702 0.865 0.148
H 0.193 0.517 0.168
H 0.012 0.294 0.141
H 0.308 0.430 0.301
H 0.315 0.826 0.408
H 0.785 0.926 0.286
H 0.888 0.900 0.131
H 0.715 0.735 0.131
H 0.689 0.997 0.160
H 0.627 0.803 0.014
H 0.508 0.822 0.163
H 0.784 0.516 0.186
H 0.829 0.338 0.409
H 0.305 0.330 0.080
H 0.277 0.080 0.155
H 0.830 0.742 0.532
H 0.743 0.759 0.703
H 0.924 0.943 0.704
H 0.075 0.585 0.925
H 0.530 0.364 0.845
H 0.670 0.357 0.660
H 0.436 0.128 0.652
H 0.320 0.230 0.509
H 0.191 0.253 0.707
H 0.420 0.472 0.710
H 0.597 0.087 0.913
H 0.020 0.855 0.806
H 0.115 0.842 0.643
H 0.931 0.658 0.643
Cs has 5 to 8 H at 2.77–3.46 Å (uncounted ones from 3.37); Sc has 6 H at 1.96–2.03 Å; Ga has 4 H at 1.59–1.60 Å; Fe has 6 H at 1.60–1.65 Å; Co has 6 H at 1.55–1.61 Å.
Volume 23.21 Å³/atom. Energy +2.4 meV/atom.
By those neighbours, the Cs polyhedra share corners, edges and faces with one another and form a three-dimensional network; no two Sc share an anion; no two Ga share an anion; no two Fe share an anion; no two Co share an anion. All the bonds between cations and anions together form a three-dimensional network.

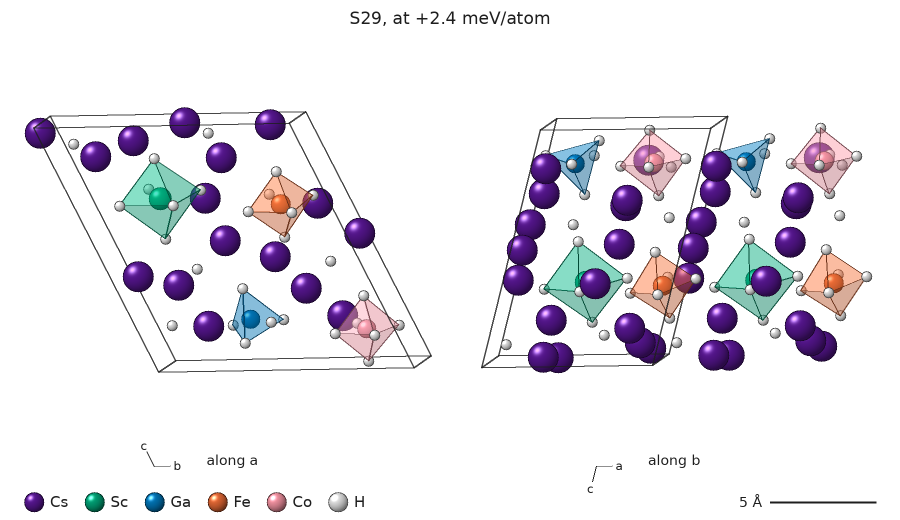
S29, at +2.4 meV/atom, seen along a (left) and along b (right), with its conventional cell outlined. Polyhedra are drawn round Sc, Ga, Fe and Co, and the bonds of Cs are left out.

S32, with 48 atoms in the cell that was calculated:
P1; a 8.164, b 12.292, c 13.030, α 113.9, β 97.4, γ 105.6
Cs 0.047 0.166 0.307
Cs 0.881 0.000 0.976
Cs 0.051 0.723 0.169
Cs 0.335 0.865 0.969
Cs 0.578 0.710 0.321
Cs 0.406 0.543 0.988
Cs 0.626 0.261 0.160
Cs 0.849 0.303 0.875
Cs 0.784 0.647 0.857
Cs 0.585 0.480 0.506
Cs 0.524 0.902 0.653
Cs 0.525 0.069 0.362
Cs 0.267 0.117 0.851
Cs 0.061 0.972 0.506
Cs 0.048 0.446 0.656
Cs 0.046 0.600 0.421
Sc 0.432 0.299 0.681
Ga 0.197 0.388 0.167
Fe 0.924 0.800 0.673
Co 0.702 0.867 0.153
H 0.184 0.514 0.164
H 0.293 0.425 0.297
H 0.306 0.335 0.079
H 0.305 0.831 0.408
H 0.781 0.932 0.292
H 0.893 0.901 0.139
H 0.715 0.740 0.143
H 0.689 0.997 0.159
H 0.631 0.801 0.018
H 0.505 0.824 0.164
H 0.771 0.532 0.213
H 0.828 0.338 0.406
H 0.003 0.287 0.128
H 0.278 0.089 0.146
H 0.828 0.744 0.534
H 0.738 0.756 0.704
H 0.919 0.943 0.705
H 0.075 0.574 0.918
H 0.545 0.366 0.848
H 0.674 0.354 0.661
H 0.446 0.133 0.660
H 0.317 0.231 0.512
H 0.191 0.257 0.714
H 0.425 0.471 0.709
H 0.599 0.083 0.907
H 0.020 0.854 0.808
H 0.114 0.845 0.645
H 0.930 0.660 0.644
Cs has 4 to 8 H at 2.78–3.51 Å (uncounted ones from 3.37); Sc has 6 H at 1.97–2.05 Å; Ga has 4 H at 1.59–1.60 Å; Fe has 6 H at 1.60–1.64 Å; Co has 6 H at 1.54–1.60 Å.
Volume 23.10 Å³/atom. Energy +2.7 meV/atom.
By those neighbours, the Cs polyhedra share corners, edges and faces with one another and form a three-dimensional network; no two Sc share an anion; no two Ga share an anion; no two Fe share an anion; no two Co share an anion. All the bonds between cations and anions together form a three-dimensional network.

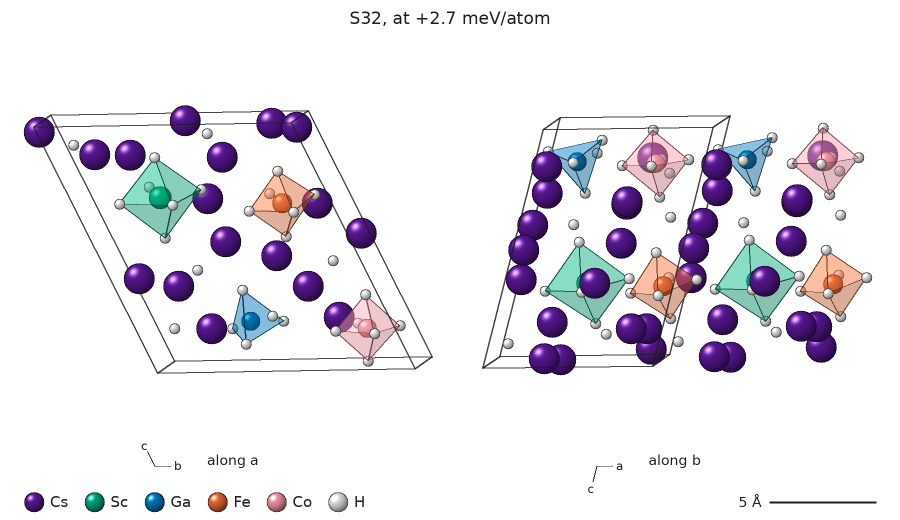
S32, at +2.7 meV/atom, seen along a (left) and along b (right), with its conventional cell outlined. Polyhedra are drawn round Sc, Ga, Fe and Co, and the bonds of Cs are left out.

S50, with 48 atoms in the cell that was calculated:
P1; a 8.291, b 12.228, c 13.086, α 109.2, β 104.3, γ 105.8
Cs 0.263 0.152 0.320
Cs 0.114 0.970 0.981
Cs 0.105 0.430 0.170
Cs 0.649 0.110 0.985
Cs 0.723 0.604 0.303
Cs 0.576 0.440 0.975
Cs 0.558 0.921 0.173
Cs 0.102 0.580 0.914
Cs 0.082 0.216 0.854
Cs 0.939 0.052 0.507
Cs 0.126 0.727 0.650
Cs 0.831 0.311 0.383
Cs 0.563 0.700 0.843
Cs 0.417 0.515 0.503
Cs 0.611 0.234 0.659
Cs 0.369 0.813 0.401
Sc 0.747 0.867 0.672
Ga 0.980 0.787 0.172
Fe 0.243 0.376 0.678
Co 0.440 0.283 0.148
H 0.968 0.649 0.155
H 0.159 0.857 0.157
H 0.991 0.863 0.301
H 0.091 0.576 0.402
H 0.490 0.360 0.285
H 0.237 0.228 0.130
H 0.408 0.393 0.126
H 0.469 0.166 0.167
H 0.388 0.211 0.014
H 0.646 0.340 0.163
H 0.401 0.660 0.162
H 0.575 0.076 0.412
H 0.808 0.777 0.078
H 0.891 0.114 0.202
H 0.701 0.774 0.505
H 0.011 0.949 0.705
H 0.791 0.724 0.703
H 0.845 0.345 0.920
H 0.291 0.451 0.815
H 0.035 0.317 0.669
H 0.221 0.500 0.666
H 0.200 0.298 0.540
H 0.454 0.435 0.694
H 0.270 0.255 0.696
H 0.335 0.828 0.917
H 0.787 0.955 0.837
H 0.486 0.780 0.636
H 0.703 0.007 0.641
Cs has 4 to 10 H at 2.75–3.52 Å (uncounted ones from 3.39); Sc has 6 H at 1.96–2.03 Å; Ga has 4 H at 1.58–1.60 Å; Fe has 6 H at 1.60–1.64 Å; Co has 6 H at 1.55–1.61 Å.
Volume 23.34 Å³/atom. Energy +3.8 meV/atom.
By those neighbours, the Cs polyhedra share corners, edges and faces with one another and form a three-dimensional network; no two Sc share an anion; no two Ga share an anion; no two Fe share an anion; no two Co share an anion. All the bonds between cations and anions together form a three-dimensional network.

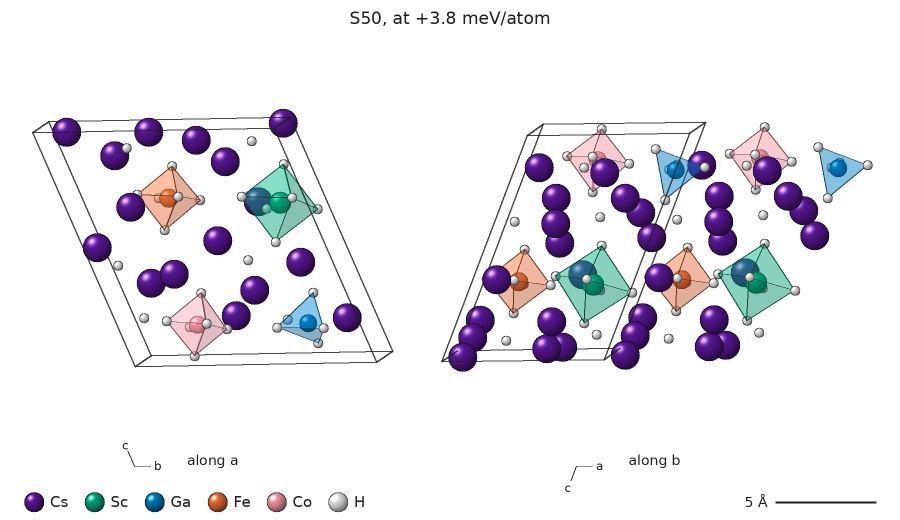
S50, at +3.8 meV/atom, seen along a (left) and along b (right), with its conventional cell outlined. Polyhedra are drawn round Sc, Ga, Fe and Co, and the bonds of Cs are left out.

S556, with 48 atoms in the cell that was calculated:
P1; a 10.260, b 10.535, c 11.792, α 81.2, β 64.6, γ 71.6
Cs 0.628 0.156 0.107
Cs 0.384 0.832 0.138
Cs 0.235 0.312 0.374
Cs 0.934 0.108 0.340
Cs 0.792 0.525 0.494
Cs 0.149 0.970 0.642
Cs 0.689 0.199 0.764
Cs 0.236 0.218 0.025
Cs 0.084 0.657 0.137
Cs 0.789 0.423 0.142
Cs 0.615 0.924 0.384
Cs 0.421 0.599 0.409
Cs 0.036 0.318 0.785
Cs 0.318 0.557 0.774
Cs 0.450 0.909 0.782
Cs 0.837 0.785 0.947
Sc 0.474 0.246 0.564
Ga 0.018 0.746 0.497
Fe 0.526 0.510 0.991
Co 0.028 0.002 0.992
H 0.851 0.809 0.508
H 0.120 0.844 0.419
H 0.131 0.960 0.068
H 0.927 0.046 0.912
H 0.109 0.863 0.921
H 0.027 0.718 0.631
H 0.630 0.607 0.964
H 0.007 0.376 0.262
H 0.356 0.127 0.572
H 0.904 0.941 0.103
H 0.685 0.394 0.937
H 0.355 0.037 0.291
H 0.556 0.001 0.951
H 0.966 0.247 0.572
H 0.393 0.248 0.750
H 0.566 0.255 0.373
H 0.417 0.638 0.950
H 0.704 0.686 0.240
H 0.455 0.509 0.153
H 0.645 0.089 0.563
H 0.147 0.063 0.886
H 0.298 0.400 0.575
H 0.576 0.379 0.563
H 0.442 0.410 0.974
H 0.952 0.142 0.058
H 0.090 0.610 0.422
H 0.044 0.505 0.955
H 0.462 0.747 0.580
Cs has 6 to 9 H at 2.82–3.60 Å (uncounted ones from 3.43); Sc has 6 H at 1.97–2.04 Å; Ga has 4 H at 1.59–1.60 Å; Fe has 5 H at 1.60–1.73 Å; Co has 6 H at 1.56–1.60 Å.
Volume 22.76 Å³/atom. Energy +12.2 meV/atom.
By those neighbours, the Cs polyhedra share corners, edges and faces with one another and form a three-dimensional network; no two Sc share an anion; no two Ga share an anion; no two Fe share an anion; no two Co share an anion. All the bonds between cations and anions together form a three-dimensional network.

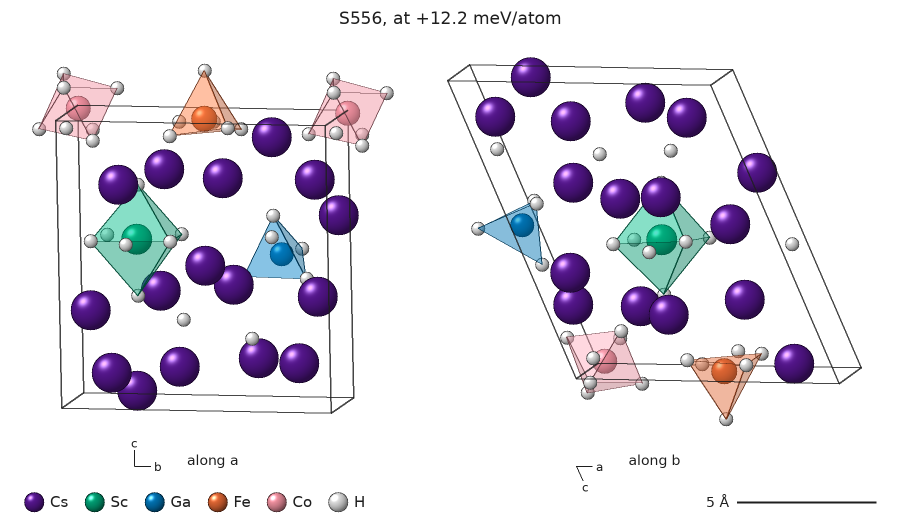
S556, at +12.2 meV/atom, seen along a (left) and along b (right), with its conventional cell outlined. Polyhedra are drawn round Sc, Ga, Fe and Co, and the bonds of Cs are left out.

S583, with 48 atoms in the cell that was calculated:
P1; a 10.329, b 10.539, c 11.789, α 82.4, β 64.1, γ 71.9
Cs 0.273 0.838 0.108
Cs 0.477 0.159 0.142
Cs 0.397 0.681 0.380
Cs 0.729 0.884 0.346
Cs 0.687 0.474 0.534
Cs 0.215 0.028 0.643
Cs 0.556 0.794 0.767
Cs 0.745 0.780 0.031
Cs 0.785 0.332 0.141
Cs 0.060 0.573 0.156
Cs 0.018 0.073 0.379
Cs 0.178 0.400 0.410
Cs 0.180 0.682 0.792
Cs 0.900 0.443 0.782
Cs 0.779 0.087 0.782
Cs 0.225 0.208 0.940
Sc 0.969 0.751 0.565
Ga 0.508 0.243 0.485
Fe 0.503 0.497 0.976
Co 0.987 0.994 0.995
H 0.681 0.186 0.457
H 0.462 0.150 0.421
H 0.809 0.036 0.071
H 0.165 0.950 0.914
H 0.976 0.134 0.922
H 0.403 0.254 0.633
H 0.733 0.605 0.278
H 0.484 0.386 0.421
H 0.369 0.949 0.294
H 0.002 0.055 0.104
H 0.569 0.477 0.826
H 0.131 0.287 0.212
H 0.501 0.997 0.948
H 0.460 0.756 0.579
H 0.864 0.749 0.752
H 0.074 0.741 0.374
H 0.623 0.353 0.967
H 0.359 0.595 0.957
H 0.400 0.477 0.127
H 0.803 0.908 0.562
H 0.972 0.934 0.889
H 0.080 0.870 0.573
H 0.868 0.620 0.558
H 0.592 0.607 0.984
H 0.995 0.854 0.063
H 0.130 0.596 0.582
H 0.006 0.489 0.960
H 0.966 0.253 0.579
Cs has 6 to 9 H at 2.80–3.55 Å (uncounted ones from 3.37); Sc has 6 H at 1.98–2.04 Å; Ga has 4 H at 1.59–1.60 Å; Fe has 5 H at 1.61–1.71 Å; Co has 6 H at 1.55–1.60 Å.
Volume 22.85 Å³/atom. Energy +12.6 meV/atom.
By those neighbours, the Cs polyhedra share corners, edges and faces with one another and form a three-dimensional network; no two Sc share an anion; no two Ga share an anion; no two Fe share an anion; no two Co share an anion. All the bonds between cations and anions together form a three-dimensional network.

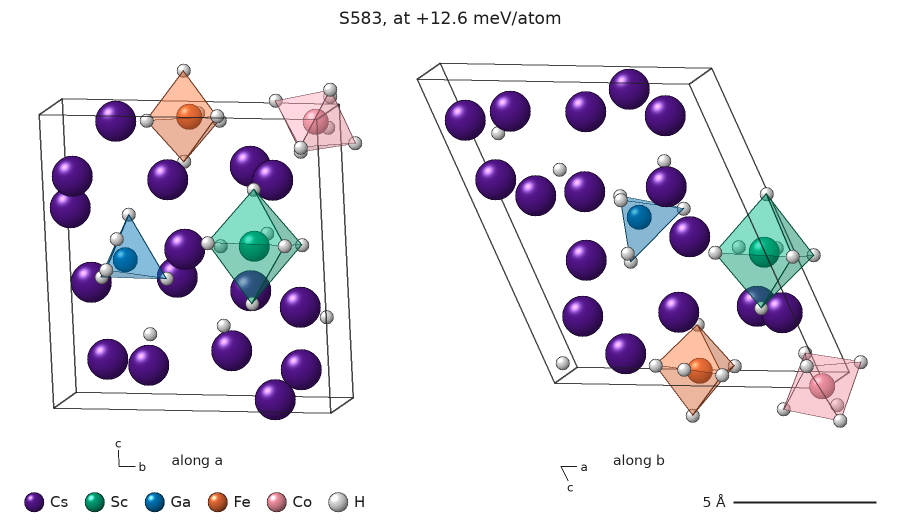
S583, at +12.6 meV/atom, seen along a (left) and along b (right), with its conventional cell outlined. Polyhedra are drawn round Sc, Ga, Fe and Co, and the bonds of Cs are left out.

The lowest state's formation energy from the elements is -0.220 eV per atom. It lies at +22.9 meV/atom against the lowest mixture of the competing phases that were tried. At 0 K in this potential, Cs16ScGaFeCoH28 is unstable against decomposition into Cs3CoH6, CsH, Cs5Fe2H15, Fe, CsGaH4 and ScH3. In this potential, at 100 K Cs16ScGaFeCoH28 is unstable, and would split into Cs3CoH6, CsGaH4, CsH, Fe, ScH3 and H2 gas; at 200 K it is unstable, and would split into Cs3CoH6, CsGaH4, CsH, GaFe5, ScH2 and H2 gas; at 300 K it is unstable, and would split into Cs8Ga5H15, CsH, GaFe3, GaFeCo2, ScH2 and H2 gas; at 450 and 600 K it is unstable, and would split into CsH, GaFeCo2, ScGa6Fe6, ScH2 and H2 gas; at 750 K it is unstable, and would split into Cs, GaFe3, GaFeCo2, ScGa2Co, ScH2 and H2 gas; at 900 K it is unstable, and would split into Cs, Fe8Co, Sc2GaH2, Sc3Ga5Co, ScGaCo and H2 gas.
